# The electronic properties of each polymorph of CsPoF3

The nominal charges in CsPoF3 are Cs +1, Po +2 and F -1. A search with the open learned potential PET-MAD (pet-mad-s v1.6.0), an open potential that learned r²SCAN found its low states, of which a few were chosen to stand for the rest. The states were relaxed in DFT (VASP 6.6.1, r²SCAN+rVV10, PAW, a cutoff of 600 eV, no spin-orbit coupling and no U), keeping their symmetry. They were picked by the potential's energies, as the lowest states of the close polymorphs and of some unlike ones, so some low states are left out. The relaxations used a coarser k-mesh than the final energies and bands. A structure is given by its space group, its conventional cell in Å and degrees, and one atom of each site, with its Wyckoff position and fractional coordinates. Wave vectors and meshes refer to the primitive cell that was calculated, which isn't always the one printed. An atom's neighbours are those within 1.2 times the distance of its nearest, with each distance scaled by the two atoms' covalent radii, and any within the sum of those radii.

The polymorphs in DFT, with the static energy of the lowest state calculated for each, in meV per atom above the lowest of all and then against the competing mixture:
S39: 0.0, +74.8
S58: +15.7, +90.4
S2: +17.1, +91.8
S7: +17.4, +92.1
S3: +19.1, +93.9
S6: +20.2, +95.0
S33: +20.9, +95.6
S5: +22.1, +96.9
S8: +22.4, +97.2
S4: +23.9, +98.7
S1: +25.5, +100.3
In static DFT CsPoF3 lies 74.8 meV/atom above Cs2PoF6 and Po, which are DFT's lowest mixture of the solids that the potential put in a mixture at any temperature. With the potential's free energies shifted by DFT, the lowest polymorph with DFT and its free energy above the products in meV per atom are S39 at +77.1 at 100 K, S39 at +82.6 at 300 K, S39 at +87.5 at 450 K, S39 at +92.5 at 600 K and S58 at +101.9 at 900 K. On that basis, at 100, 300, 450, 600 and 900 K CsPoF3 is unstable, and would split into Cs2PoF6 and Po.

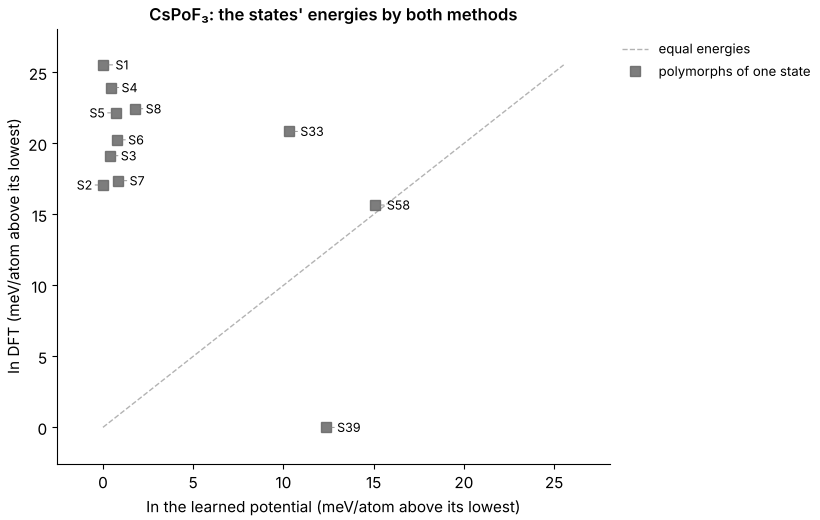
The static energies of the 11 states calculated in r²SCAN+rVV10 against the learned potential's, by polymorph. DFT puts S39 lowest, and the potential's lowest of these, S1, 25.5 meV/atom above it. After a common shift the two differ by 10.8 meV/atom, as a root mean square.

## Each polymorph's properties

The polymorphs' properties are for static structures, with no thermal expansion and no shift of the gap by vibrations.

Polymorph S58, which is taken as one ordered structure:
volume: 22.46 Å³/atom
r²SCAN+rVV10 gap: 0.701 eV
r²SCAN+rVV10 direct gap: 0.707 eV
gap in the hybrid: 2.339 eV
mean inverse hole mass: 0.26 per electron mass
mean inverse electron mass: 1.95 per electron mass

Polymorph S2, which is taken as one ordered structure:
volume: 24.70 Å³/atom
r²SCAN+rVV10 gap: 1.146 eV
r²SCAN+rVV10 direct gap: 1.149 eV
gap in the hybrid: 2.673 eV
mean inverse hole mass: 0.97 per electron mass
mean inverse electron mass: 1.90 per electron mass

Polymorph S3, which is taken as one ordered structure:
volume: 24.66 Å³/atom
r²SCAN+rVV10 gap: 1.665 eV
r²SCAN+rVV10 direct gap: 1.671 eV
gap in the hybrid: 3.264 eV
mean inverse hole mass: 0.58 per electron mass
mean inverse electron mass: 0.08 per electron mass

Polymorph S6, which is taken as one ordered structure:
volume: 24.72 Å³/atom
r²SCAN+rVV10 gap: 1.299 eV
r²SCAN+rVV10 direct gap: 1.300 eV
gap in the hybrid: 2.860 eV
mean inverse hole mass: 0.80 per electron mass
mean inverse electron mass: 0.90 per electron mass

Polymorph S33, which is taken as one ordered structure:
volume: 23.55 Å³/atom
r²SCAN+rVV10 gap: 2.468 eV
r²SCAN+rVV10 direct gap: 2.468 eV
gap in the hybrid: 4.239 eV
mean inverse hole mass: 0.28 per electron mass
mean inverse electron mass: 0.18 per electron mass

Polymorph S5, which is taken as one ordered structure:
volume: 24.24 Å³/atom
r²SCAN+rVV10 gap: 1.322 eV
r²SCAN+rVV10 direct gap: 1.322 eV
gap in the hybrid: 2.923 eV
mean inverse hole mass: 0.28 per electron mass
mean inverse electron mass: 1.04 per electron mass

Polymorph S8, which is taken as one ordered structure:
volume: 24.58 Å³/atom
r²SCAN+rVV10 gap: 1.244 eV
r²SCAN+rVV10 direct gap: 1.264 eV
gap in the hybrid: 2.864 eV
mean inverse hole mass: 0.43 per electron mass
mean inverse electron mass: 2.44 per electron mass

Polymorph S4, which is taken as one ordered structure:
volume: 25.30 Å³/atom
r²SCAN+rVV10 gap: 0.854 eV
r²SCAN+rVV10 direct gap: 0.872 eV
gap in the hybrid: 2.325 eV
mean inverse hole mass: 0.06 per electron mass
mean inverse electron mass: 3.74 per electron mass

Polymorph S1, which is taken as one ordered structure:
volume: 24.48 Å³/atom
r²SCAN+rVV10 gap: 1.676 eV
r²SCAN+rVV10 direct gap: 1.676 eV
gap in the hybrid: 3.427 eV
mean inverse hole mass: 0.08 per electron mass
mean inverse electron mass: 0.92 per electron mass

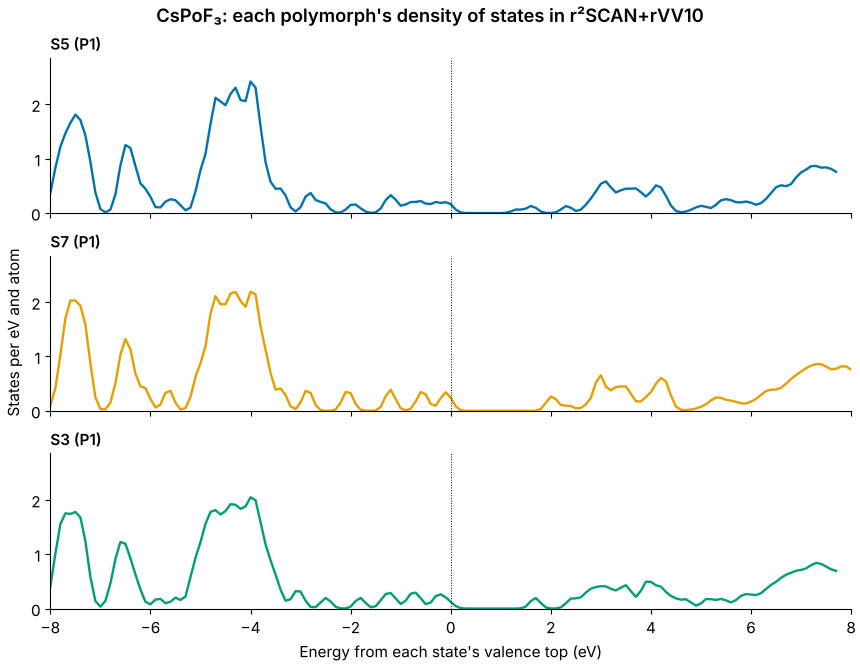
The density of states of S5, S7 and S3, the lowest 3 polymorphs in the potential at 300 K that have DFT. Each state's valence top is put at 0, and each is smeared by 0.1 eV.
